# The statistical mechanics of DyZnBi2Cl11

The nominal charges in DyZnBi2Cl11 are Dy +3, Zn +2, Bi +3 and Cl -1. This works out the orderings within each of its polymorphs, which polymorph is lowest at each temperature, and whether it would split into other compounds. These energies come from a learned interatomic potential, not from DFT, and are for static structures at zero pressure. Heights are in meV per atom above the lowest state that the search found. A structure is given by its space group, its conventional cell in Å and degrees, and one atom of each site, with its Wyckoff position and fractional coordinates. Wave vectors and meshes refer to the primitive cell that was calculated, which isn't always the one printed. An atom's neighbours are those within 1.2 times the distance of its nearest, with each distance scaled by the two atoms' covalent radii, and any within the sum of those radii.

## Exchanges

The energy in eV to exchange two atoms and relax, from the cheapest to the dearest exchange tried:
In S1, in a cell of 60 atoms: Zn with Dy, 1.04 to 1.76; Zn with Bi, 0.82 to 1.48; Dy with Bi, -0.01 to 0.42.
In S22, in a cell of 60 atoms: Zn with Dy, 1.13 to 1.58; Zn with Bi, 0.33 to 1.10; Dy with Bi, 0.02 to 0.18.
In S38, in a cell of 45 atoms: Zn with Dy, 0.65 to 1.65; Zn with Bi, 0.48 to 1.47; Dy with Bi, 0.01 to 0.28.

## Framework F1

Framework F1 was taken from state S1. In its cell of 60 atoms, Dy and Bi share sites, which gives 495 arrangements. With the shared sites taken as alike it has space group P1, and 1 symmetry operations map the cell on itself. Symmetry leaves 495 distinct ones, and all were relaxed.

At 300 K, kT = 0.02585 eV. For F1, the 10 largest terms g exp(−ΔE/kT), with ΔE in eV for the cell of 60 atoms above its lowest ordering, and g the number of arrangements that an ordering stands for:
1 × exp(−0.0000/0.02585) = 1
1 × exp(−0.0000/0.02585) = 1
1 × exp(−0.0035/0.02585) = 0.872
1 × exp(−0.0038/0.02585) = 0.862
1 × exp(−0.0045/0.02585) = 0.8402
1 × exp(−0.0046/0.02585) = 0.8383
1 × exp(−0.0055/0.02585) = 0.8077
1 × exp(−0.0077/0.02585) = 0.743
1 × exp(−0.0082/0.02585) = 0.7276
1 × exp(−0.0086/0.02585) = 0.7159
The other 485 orderings add 25.79.
Z = 34.2, so F = −kT ln Z = -0.0913 eV for the cell, or -1.52 meV/atom. The mean ΔE is 0.0166 eV, so S = ln Z + ⟨ΔE⟩/kT = 3.532 + 0.641 = 4.173 k for the cell, against ln 495 = 6.205 k for a random arrangement.

At 900 K, kT = 0.07756 eV. For F1, the 10 largest terms g exp(−ΔE/kT), with ΔE in eV for the cell of 60 atoms above its lowest ordering, and g the number of arrangements that an ordering stands for:
1 × exp(−0.0000/0.07756) = 1
1 × exp(−0.0000/0.07756) = 1
1 × exp(−0.0035/0.07756) = 0.9554
1 × exp(−0.0038/0.07756) = 0.9517
1 × exp(−0.0045/0.07756) = 0.9436
1 × exp(−0.0046/0.07756) = 0.9429
1 × exp(−0.0055/0.07756) = 0.9313
1 × exp(−0.0077/0.07756) = 0.9057
1 × exp(−0.0082/0.07756) = 0.8994
1 × exp(−0.0086/0.07756) = 0.8946
The other 485 orderings add 48.08.
Z = 57.51, so F = −kT ln Z = -0.3143 eV for the cell, or -5.24 meV/atom. The mean ΔE is 0.0365 eV, so S = ln Z + ⟨ΔE⟩/kT = 4.052 + 0.470 = 4.522 k for the cell, against ln 495 = 6.205 k for a random arrangement.

The lowest ordering of F1:
P1; a 3.882, b 20.476, c 20.728, α 71.4, β 89.9, γ 90.0
Dy 0.397 0.108 0.290
Dy 0.893 0.246 0.400
Dy 0.896 0.744 0.908
Dy 0.399 0.856 0.043
Zn 0.916 0.138 0.809
Zn 0.932 0.028 0.693
Zn 0.910 0.365 0.039
Zn 0.911 0.254 0.922
Bi 0.983 0.890 0.567
Bi 0.324 0.765 0.420
Bi 0.977 0.994 0.156
Bi 0.311 0.360 0.536
Bi 0.985 0.498 0.651
Bi 0.316 0.613 0.788
Bi 0.944 0.615 0.301
Bi 0.333 0.493 0.156
Cl 0.895 0.209 0.280
Cl 0.900 0.643 0.414
Cl 0.374 0.878 0.449
Cl 0.413 0.578 0.572
Cl 0.905 0.119 0.190
Cl 0.404 0.887 0.166
Cl 0.894 0.033 0.366
Cl 0.413 0.800 0.634
Cl 0.879 0.830 0.331
Cl 0.403 0.984 0.261
Cl 0.882 0.736 0.519
Cl 0.896 0.466 0.525
Cl 0.924 0.919 0.684
Cl 0.416 0.192 0.759
Cl 0.395 0.319 0.324
Cl 0.889 0.370 0.430
Cl 0.394 0.144 0.410
Cl 0.882 0.279 0.613
Cl 0.925 0.028 0.804
Cl 0.413 0.988 0.535
Cl 0.386 0.234 0.500
Cl 0.432 0.084 0.646
Cl 0.893 0.719 0.782
Cl 0.912 0.142 0.919
Cl 0.409 0.418 0.987
Cl 0.411 0.073 0.077
Cl 0.901 0.626 0.683
Cl 0.390 0.389 0.663
Cl 0.884 0.534 0.866
Cl 0.908 0.372 0.145
Cl 0.411 0.306 0.869
Cl 0.397 0.486 0.757
Cl 0.909 0.255 0.031
Cl 0.908 0.958 0.032
Cl 0.885 0.468 0.254
Cl 0.396 0.715 0.273
Cl 0.399 0.822 0.835
Cl 0.898 0.867 0.943
Cl 0.390 0.645 0.916
Cl 0.897 0.780 0.117
Cl 0.399 0.526 0.366
Cl 0.886 0.554 0.063
Cl 0.397 0.734 0.008
Cl 0.377 0.609 0.178
Dy has 8 Cl at 2.64–2.83 Å; Zn has 4 Cl at 2.25–2.32 Å; Bi has 6 Cl at 2.53–3.09 Å (uncounted ones from 3.08).
Volume 26.02 Å³/atom. Energy -0.1 meV/atom.

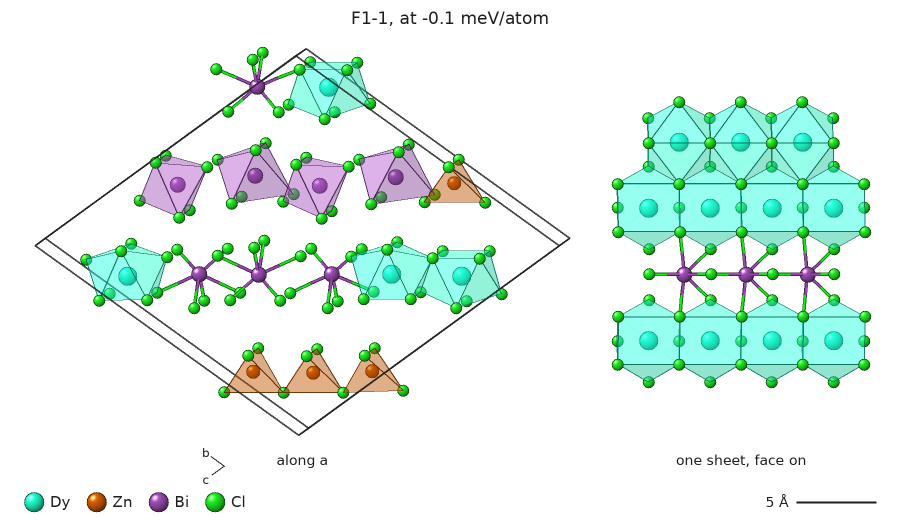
F1-1, at -0.1 meV/atom, seen along a (left) and as one sheet, face on (right), with its conventional cell outlined. Polyhedra are drawn round Dy, Zn and Bi where four to nine neighbours enclose it.

The special quasirandom structure of F1, relaxed:
P1; a 3.883, b 20.485, c 20.734, α 108.6, β 90.3, γ 90.0
Dy 0.108 0.754 0.400
Dy 0.108 0.504 0.649
Dy 0.603 0.394 0.787
Dy 0.604 0.510 0.159
Zn 0.085 0.858 0.811
Zn 0.058 0.969 0.695
Zn 0.113 0.629 0.039
Zn 0.099 0.742 0.923
Bi 0.996 0.109 0.568
Bi 0.682 0.239 0.424
Bi 0.017 0.007 0.152
Bi 0.680 0.894 0.290
Bi 0.686 0.639 0.534
Bi 0.023 0.382 0.299
Bi 0.014 0.263 0.906
Bi 0.678 0.148 0.042
Cl 0.107 0.786 0.279
Cl 0.089 0.355 0.414
Cl 0.619 0.123 0.454
Cl 0.604 0.427 0.575
Cl 0.097 0.880 0.184
Cl 0.600 0.114 0.166
Cl 0.117 0.971 0.371
Cl 0.575 0.198 0.638
Cl 0.114 0.169 0.337
Cl 0.604 0.018 0.260
Cl 0.114 0.265 0.524
Cl 0.113 0.533 0.526
Cl 0.067 0.078 0.687
Cl 0.583 0.804 0.762
Cl 0.603 0.678 0.324
Cl 0.111 0.628 0.429
Cl 0.613 0.854 0.413
Cl 0.121 0.719 0.613
Cl 0.072 0.968 0.806
Cl 0.573 0.010 0.537
Cl 0.616 0.763 0.500
Cl 0.557 0.912 0.648
Cl 0.094 0.295 0.779
Cl 0.093 0.853 0.921
Cl 0.611 0.573 0.993
Cl 0.582 0.927 0.074
Cl 0.104 0.382 0.686
Cl 0.618 0.606 0.660
Cl 0.107 0.473 0.858
Cl 0.118 0.619 0.147
Cl 0.597 0.688 0.873
Cl 0.607 0.515 0.749
Cl 0.107 0.738 0.033
Cl 0.089 0.039 0.028
Cl 0.104 0.533 0.251
Cl 0.590 0.281 0.275
Cl 0.583 0.184 0.827
Cl 0.093 0.137 0.936
Cl 0.598 0.370 0.912
Cl 0.113 0.227 0.121
Cl 0.589 0.471 0.366
Cl 0.102 0.450 0.071
Cl 0.601 0.277 0.012
Cl 0.602 0.392 0.184
Dy has 7 or 8 Cl at 2.64–3.05 Å; Zn has 4 Cl at 2.28–2.32 Å; Bi has 6 Cl at 2.53–2.96 Å.
Volume 26.04 Å³/atom. Energy +6.7 meV/atom.

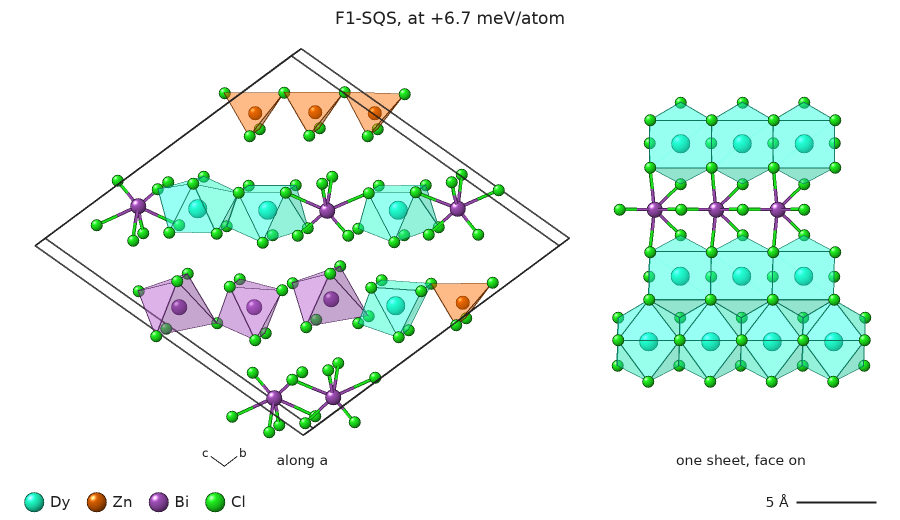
F1-SQS, at +6.7 meV/atom, seen along a (left) and as one sheet, face on (right), with its conventional cell outlined. Polyhedra are drawn round Dy, Zn and Bi where four to nine neighbours enclose it.

## Framework F2

Framework F2 was taken from state S22. In its cell of 60 atoms, Dy and Bi share sites, which gives 495 arrangements. With the shared sites taken as alike it has space group P1, and 1 symmetry operations map the cell on itself. Symmetry leaves 495 distinct ones, and all were relaxed.

The lowest ordering of F2:
P1; a 3.876, b 20.396, c 21.275, α 109.5, β 90.2, γ 90.2
Dy 0.846 0.348 0.507
Dy 0.348 0.215 0.620
Dy 0.845 0.094 0.744
Dy 0.343 0.962 0.857
Zn 0.341 0.244 0.109
Zn 0.345 0.289 0.983
Zn 0.838 0.022 0.380
Zn 0.839 0.067 0.254
Bi 0.721 0.462 0.888
Bi 0.460 0.586 0.746
Bi 0.940 0.844 0.989
Bi 0.241 0.714 0.113
Bi 0.944 0.596 0.250
Bi 0.245 0.466 0.375
Bi 0.722 0.724 0.619
Bi 0.210 0.846 0.475
Cl 0.846 0.727 0.216
Cl 0.845 0.582 0.648
Cl 0.342 0.563 0.886
Cl 0.349 0.425 0.582
Cl 0.845 0.818 0.117
Cl 0.346 0.836 0.887
Cl 0.824 0.629 0.036
Cl 0.331 0.372 0.811
Cl 0.861 0.672 0.826
Cl 0.339 0.739 0.982
Cl 0.841 0.484 0.747
Cl 0.841 0.474 0.478
Cl 0.844 0.305 0.931
Cl 0.842 0.224 0.158
Cl 0.361 0.681 0.327
Cl 0.846 0.570 0.382
Cl 0.338 0.582 0.148
Cl 0.829 0.381 0.298
Cl 0.841 0.129 0.366
Cl 0.350 0.461 0.984
Cl 0.340 0.491 0.247
Cl 0.346 0.351 0.095
Cl 0.849 0.222 0.716
Cl 0.342 0.181 0.997
Cl 0.338 0.005 0.431
Cl 0.357 0.928 0.066
Cl 0.850 0.316 0.630
Cl 0.337 0.335 0.410
Cl 0.845 0.138 0.546
Cl 0.835 0.849 0.379
Cl 0.339 0.087 0.205
Cl 0.346 0.247 0.501
Cl 0.835 0.960 0.268
Cl 0.851 0.975 0.954
Cl 0.825 0.746 0.477
Cl 0.339 0.727 0.718
Cl 0.347 0.171 0.818
Cl 0.844 0.063 0.863
Cl 0.346 0.087 0.647
Cl 0.839 0.885 0.782
Cl 0.326 0.638 0.538
Cl 0.830 0.937 0.552
Cl 0.342 0.993 0.734
Cl 0.333 0.825 0.618
Dy has 8 Cl at 2.65–2.89 Å; Zn has 4 Cl at 2.30–2.31 Å; Bi has 3 to 5 Cl at 2.51–3.02 Å (uncounted ones from 3.03).
Volume 26.41 Å³/atom. Energy +0.2 meV/atom.

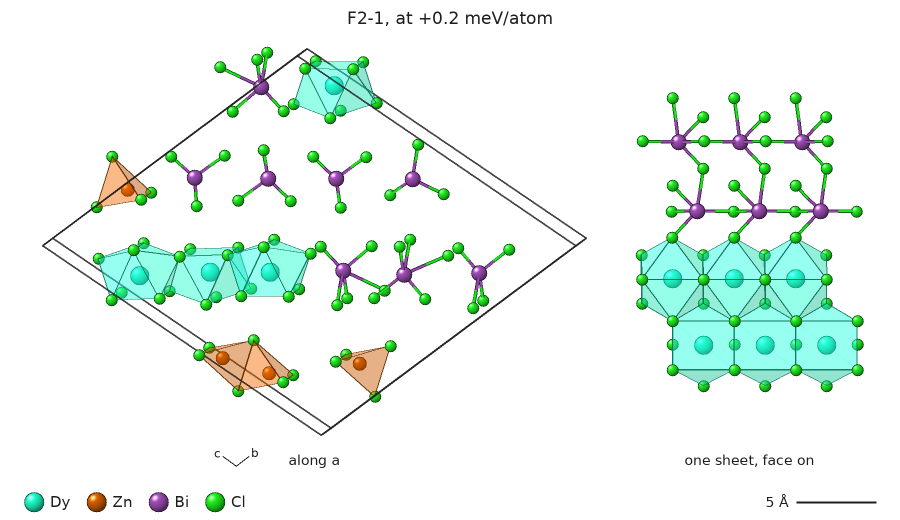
F2-1, at +0.2 meV/atom, seen along a (left) and as one sheet, face on (right), with its conventional cell outlined. Polyhedra are drawn round Dy and Zn.

The special quasirandom structure of F2, relaxed:
P1; a 3.863, b 20.529, c 21.173, α 109.4, β 90.3, γ 90.2
Dy 0.840 0.844 0.988
Dy 0.841 0.351 0.503
Dy 0.345 0.220 0.618
Dy 0.339 0.849 0.484
Zn 0.341 0.241 0.112
Zn 0.340 0.290 0.988
Zn 0.839 0.002 0.389
Zn 0.837 0.047 0.262
Bi 0.719 0.467 0.888
Bi 0.455 0.588 0.743
Bi 0.249 0.716 0.112
Bi 0.933 0.602 0.251
Bi 0.248 0.469 0.370
Bi 0.735 0.722 0.612
Bi 0.925 0.096 0.742
Bi 0.255 0.960 0.857
Cl 0.847 0.732 0.216
Cl 0.840 0.585 0.643
Cl 0.340 0.566 0.884
Cl 0.346 0.428 0.578
Cl 0.837 0.820 0.115
Cl 0.331 0.833 0.891
Cl 0.823 0.633 0.035
Cl 0.328 0.376 0.812
Cl 0.859 0.673 0.822
Cl 0.331 0.744 0.983
Cl 0.838 0.487 0.743
Cl 0.838 0.477 0.473
Cl 0.838 0.308 0.937
Cl 0.842 0.219 0.161
Cl 0.360 0.685 0.328
Cl 0.844 0.574 0.380
Cl 0.336 0.589 0.147
Cl 0.825 0.386 0.292
Cl 0.841 0.109 0.374
Cl 0.347 0.465 0.984
Cl 0.335 0.497 0.244
Cl 0.342 0.349 0.101
Cl 0.853 0.229 0.714
Cl 0.341 0.182 0.999
Cl 0.341 0.993 0.446
Cl 0.347 0.922 0.062
Cl 0.846 0.321 0.626
Cl 0.331 0.339 0.405
Cl 0.839 0.144 0.543
Cl 0.836 0.847 0.392
Cl 0.336 0.068 0.213
Cl 0.341 0.251 0.497
Cl 0.835 0.941 0.277
Cl 0.838 0.971 0.959
Cl 0.831 0.752 0.481
Cl 0.339 0.729 0.711
Cl 0.358 0.178 0.821
Cl 0.843 0.066 0.866
Cl 0.347 0.091 0.641
Cl 0.823 0.879 0.778
Cl 0.321 0.638 0.533
Cl 0.844 0.932 0.556
Cl 0.336 0.990 0.730
Cl 0.339 0.826 0.613
Dy has 7 or 8 Cl at 2.65–2.92 Å; Zn has 4 Cl at 2.29–2.32 Å; Bi has 3 to 6 Cl at 2.51–3.01 Å (uncounted ones from 3.04).
Volume 26.40 Å³/atom. Energy +3.4 meV/atom.

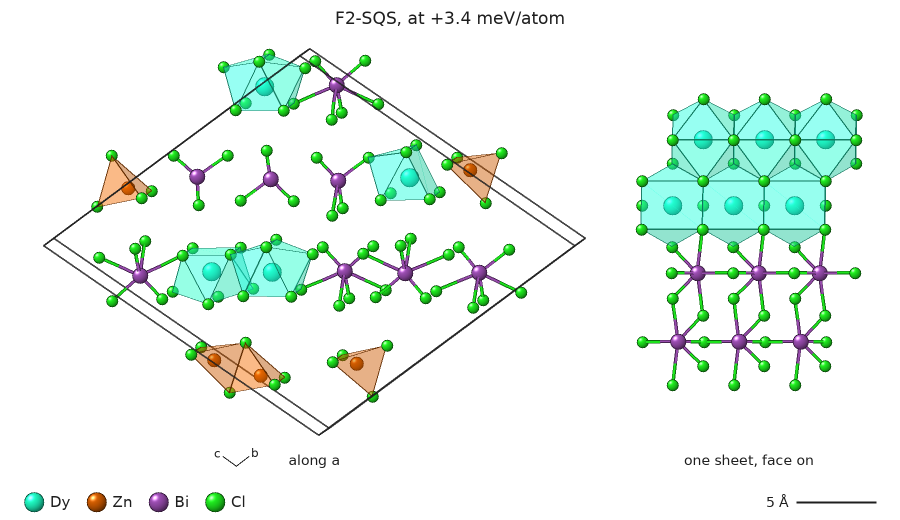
F2-SQS, at +3.4 meV/atom, seen along a (left) and as one sheet, face on (right), with its conventional cell outlined. Polyhedra are drawn round Dy and Zn.

## Framework F3

Framework F3 was taken from state S38. In its cell of 45 atoms, Dy and Bi share sites, which gives 84 arrangements. With the shared sites taken as alike it has space group P1, and 1 symmetry operations map the cell on itself. Symmetry leaves 84 distinct ones, and all were relaxed.

At 900 K, kT = 0.07756 eV. For F3, the 10 largest terms g exp(−ΔE/kT), with ΔE in eV for the cell of 45 atoms above its lowest ordering, and g the number of arrangements that an ordering stands for:
1 × exp(−0.0000/0.07756) = 1
1 × exp(−0.0133/0.07756) = 0.8422
1 × exp(−0.0173/0.07756) = 0.7998
1 × exp(−0.0587/0.07756) = 0.4693
1 × exp(−0.0770/0.07756) = 0.3706
1 × exp(−0.1395/0.07756) = 0.1655
1 × exp(−0.1449/0.07756) = 0.1543
1 × exp(−0.1544/0.07756) = 0.1365
1 × exp(−0.1644/0.07756) = 0.12
1 × exp(−0.1704/0.07756) = 0.1112
The other 74 orderings add 1.329.
Z = 5.499, so F = −kT ln Z = -0.1322 eV for the cell, or -2.94 meV/atom. The mean ΔE is 0.0913 eV, so S = ln Z + ⟨ΔE⟩/kT = 1.705 + 1.178 = 2.882 k for the cell, against ln 84 = 4.431 k for a random arrangement.

The lowest ordering of F3:
P1; a 6.260, b 11.227, c 17.909, α 74.8, β 84.4, γ 77.5
Dy 0.184 0.831 0.948
Dy 0.371 0.748 0.721
Dy 0.850 0.155 0.950
Zn 0.902 0.348 0.504
Zn 0.057 0.660 0.404
Zn 0.526 0.661 0.503
Bi 0.049 0.082 0.674
Bi 0.560 0.221 0.265
Bi 0.543 0.481 0.976
Bi 0.941 0.936 0.193
Bi 0.690 0.402 0.724
Bi 0.258 0.585 0.189
Cl 0.170 0.340 0.218
Cl 0.943 0.867 0.691
Cl 0.414 0.124 0.391
Cl 0.609 0.717 0.953
Cl 0.369 0.924 0.796
Cl 0.658 0.460 0.112
Cl 0.853 0.990 0.862
Cl 0.399 0.965 0.609
Cl 0.919 0.135 0.530
Cl 0.606 0.409 0.310
Cl 0.131 0.595 0.047
Cl 0.700 0.759 0.394
Cl 0.262 0.544 0.701
Cl 0.529 0.994 0.210
Cl 0.949 0.380 0.952
Cl 0.706 0.592 0.796
Cl 0.993 0.144 0.106
Cl 0.167 0.668 0.862
Cl 0.680 0.679 0.608
Cl 0.161 0.732 0.500
Cl 0.968 0.034 0.306
Cl 0.500 0.238 0.037
Cl 0.855 0.666 0.212
Cl 0.608 0.198 0.692
Cl 0.083 0.454 0.402
Cl 0.274 0.049 0.951
Cl 0.031 0.257 0.799
Cl 0.333 0.804 0.104
Cl 0.511 0.313 0.857
Cl 0.072 0.350 0.611
Cl 0.550 0.450 0.515
Cl 0.281 0.723 0.299
Cl 0.828 0.921 0.041
Dy has 7 or 8 Cl at 2.64–2.98 Å; Zn has 4 Cl at 2.25–2.30 Å; Bi has 3 to 6 Cl at 2.42–3.04 Å (uncounted ones from 2.95).
Volume 26.33 Å³/atom. Energy +0.3 meV/atom.

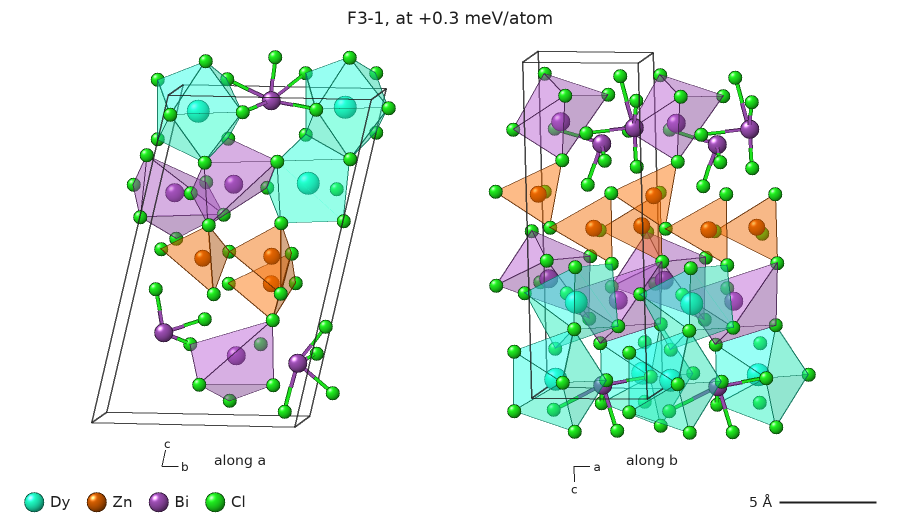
F3-1, at +0.3 meV/atom, seen along a (left) and along b (right), with its conventional cell outlined. Polyhedra are drawn round Dy, Zn and Bi where four to nine neighbours enclose it.

The special quasirandom structure of F3, relaxed:
P1; a 6.277, b 11.155, c 18.088, α 75.4, β 84.3, γ 77.1
Dy 0.186 0.826 0.955
Dy 0.537 0.192 0.281
Dy 0.294 0.569 0.195
Zn 0.903 0.348 0.503
Zn 0.064 0.660 0.401
Zn 0.534 0.662 0.500
Bi 0.057 0.080 0.668
Bi 0.538 0.478 0.979
Bi 0.372 0.743 0.728
Bi 0.944 0.929 0.184
Bi 0.871 0.160 0.941
Bi 0.676 0.402 0.721
Cl 0.193 0.344 0.209
Cl 0.930 0.871 0.689
Cl 0.380 0.113 0.407
Cl 0.603 0.726 0.953
Cl 0.361 0.930 0.797
Cl 0.656 0.473 0.111
Cl 0.853 0.980 0.868
Cl 0.404 0.980 0.605
Cl 0.902 0.135 0.531
Cl 0.589 0.412 0.296
Cl 0.141 0.595 0.047
Cl 0.707 0.761 0.393
Cl 0.261 0.534 0.701
Cl 0.520 0.013 0.206
Cl 0.954 0.388 0.953
Cl 0.713 0.598 0.796
Cl 0.998 0.141 0.106
Cl 0.165 0.667 0.862
Cl 0.691 0.669 0.605
Cl 0.168 0.734 0.496
Cl 0.937 0.056 0.300
Cl 0.484 0.252 0.040
Cl 0.880 0.664 0.213
Cl 0.590 0.205 0.694
Cl 0.086 0.451 0.402
Cl 0.285 0.048 0.953
Cl 0.034 0.254 0.799
Cl 0.331 0.802 0.109
Cl 0.503 0.325 0.856
Cl 0.064 0.351 0.610
Cl 0.550 0.450 0.508
Cl 0.290 0.717 0.297
Cl 0.826 0.915 0.047
Dy has 5 to 8 Cl at 2.43–2.99 Å; Zn has 4 Cl at 2.25–2.31 Å; Bi has 5 to 8 Cl at 2.51–3.12 Å (uncounted ones from 3.07).
Volume 26.52 Å³/atom. Energy +17.1 meV/atom.

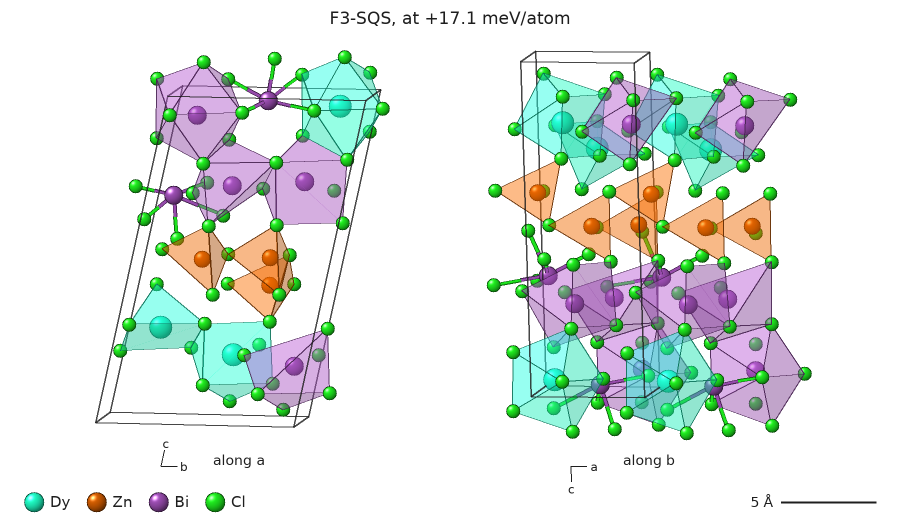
F3-SQS, at +17.1 meV/atom, seen along a (left) and along b (right), with its conventional cell outlined. Polyhedra are drawn round Dy, Zn and Bi where four to nine neighbours enclose it.

## Competing phases

77 phases of these elements were relaxed in the same potential. They are known or predicted structures, some with an element swapped. The lowest mixture of them with the composition DyZnBi2Cl11, by shares of the atoms, with formation energies in eV per atom:
0.2000 of ZnCl2 (P42/nmc), -1.3333
0.2667 of DyCl3 (Cmcm), -2.5040
0.5333 of BiCl3 (Pnma), -0.8901
The mixture's formation energy is -1.4091 and that of the lowest state of DyZnBi2Cl11 is -1.3852 eV per atom, so the crystal lies 23.9 meV/atom above the mixture at 0 K, without zero-point energy. At 0 K in this potential, DyZnBi2Cl11 is unstable against decomposition into ZnCl2, DyCl3 and BiCl3. A competing phase that the list lacks would raise that height.

Other phases, with the space group that each started in, its formation energy in eV per atom and its height in meV per atom above that mixture's plane, which isn't unique, as the mixture has fewer phases than elements:
Bi6Cl7 (Pnnm) -0.649, 0
ZnCl2 (I-42d) -1.332, +2
ZnCl2 (P21/c) -1.332, +2
ZnCl2 (Pna21) -1.330, +3
BiCl (C2/m) -0.600, +5
BiCl (C2/m) -0.590, +16
DyCl3 (R-3c) -2.487, +17
DyCl3 (P42/mnm) -2.484, +20
DyCl3 (C2/m) -2.479, +25
Bi9Cl2 (P21/m) -0.218, +26
Bi7Cl2 (P21/m) -0.263, +26
DyBiCl6 (C2) -1.666, +31
Bi (R-3m) 0.000, +37
BiCl3 (R-3) -0.853, +37
BiCl3 (C2/m) -0.849, +41
Bi (P21/m) 0.022, +59
Bi (P21/m) 0.038, +75
Bi (R-3m) 0.043, +80
BiCl4 (C2/m) -0.686, +261
DyCl4 (C2/m) -1.962, +276
DyCl5 (Pm) -1.623, +438
BiCl5 (Pm) -0.543, +442
ZnCl4 (C2/m) -0.752, +518
ZnCl6 (P-1) -0.498, +745
Cl2 (Cmce) 0.000, +1174
Cl2 (P42/ncm) 0.080, +1255
Dy2Cl3 (C2/m) -2.008, +1293
Dy2Bi5 (P21/m) -0.568, +1314
DyBi2 (Pnma) -0.667, +1522
Dy2ZnBi4 (P-4m2) -0.562, +1550
Zn (P63/mmc) 0.000, +1651
Zn (R-3m) 0.007, +1658
Zn (Fm-3m) 0.026, +1677
DyZn12 (I4/mmm) -0.188, +1836
DyZn13 (Fm-3c) -0.145, +1852
DyZn11 (I41/amd) -0.199, +1855
Dy2Zn17 (R-3m) -0.247, +1914
Dy2Zn17 (P63/mmc) -0.246, +1914
DyZn5 (P6/mmm) -0.294, +2164
DyZn5 (P63/mmc) -0.277, +2180
DyBi (Fm-3m) -1.034, +2230
DyCl (R-3m) -1.598, +2236
DyZn4 (I4/mmm) -0.295, +2325
Dy6Zn23 (Fm-3m) -0.307, +2346
Dy3Zn11 (Immm) -0.336, +2352
Dy2Zn7 (R-3m) -0.313, +2414
DyZn3 (Pnma) -0.357, +2504
DyZn3 (Cmcm) -0.356, +2506
DyZn3 (P63/mmc) -0.310, +2552
Dy3Zn8 (Immm) -0.340, +2632
Dy4Bi3 (I-43d) -0.893, +2833
DyZn2 (Imma) -0.392, +2873
DyZn2 (P6/mmm) -0.388, +2876
DyZn2 (Fd-3m) -0.345, +2919
DyZn2 (P63/mmc) -0.344, +2921
Dy2Zn3 (Cmcm) -0.348, +3240
Dy5Bi3 (Pnma) -0.804, +3268
Dy5Bi3 (Pnma) -0.797, +3274
Dy5Bi3 (P63/mcm) -0.797, +3274
Dy2Bi (I4/mmm) -0.693, +3648
Dy5ZnBi2 (Pnma) -0.625, +3648
DyZn (Pm-3m) -0.346, +3726
Dy5Zn2Bi (I4/mcm) -0.449, +4026
Dy3Zn2 (P4/mmm) -0.269, +4286
Dy5Zn3 (P4/mmm) -0.247, +4430
Dy2Zn (Cmcm) -0.214, +4665
Dy9Zn4 (I4/m) -0.208, +4795
Dy3Zn (P4/mmm) -0.153, +5129
Dy4Zn (I4/mmm) -0.120, +5404
Dy (P63/mmc) 0.000, +6492
Dy (R-3m) 0.006, +6498
Dy (P63/mmc) 0.008, +6501

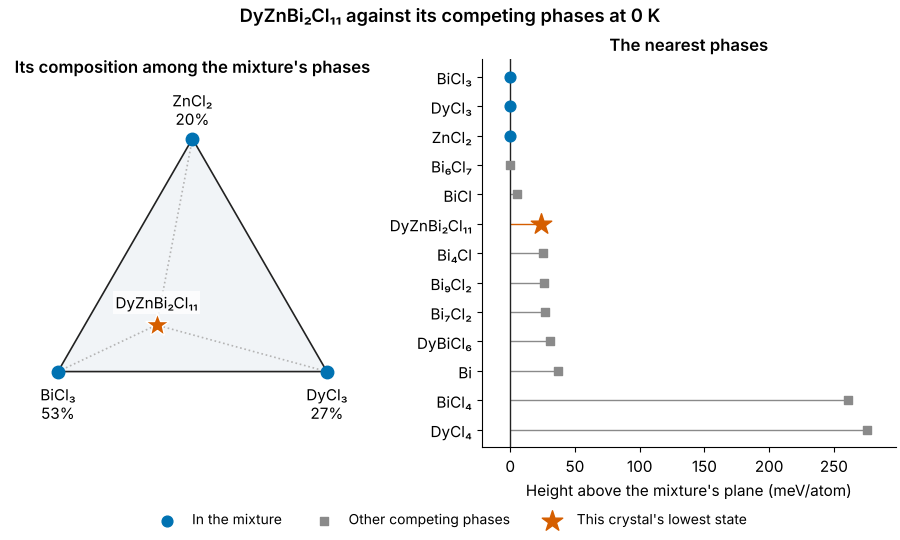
At 0 K the lowest state of DyZnBi2Cl11 lies 23.9 meV/atom above the lowest mixture of the competing phases that were tried, which by shares of the atoms is 53% BiCl3, 27% DyCl3 and 20% ZnCl2. On the right, the lowest form of each nearby phase is set against a plane through the mixture's energies. With fewer phases than elements that plane isn't unique, so the other phases' heights depend on its choice.

## The polymorphs against temperature

A polymorph is one ordered structure, or one framework with all its orderings, and states of nearly the same structure count as one. Its free energy is its static energy, with the free energy of its own orderings if it has any, plus harmonic vibrations, which for a framework are interpolated between those of up to three orderings. The symmetry copies of a framework's lowest ordering don't count as entropy in it, though some may remain where its symmetry wasn't found. Polymorphs don't mix: at each temperature the crystal takes the one of lowest free energy. The harmonic estimate flatters floppy frameworks, above all when hot, and knows nothing of melting. Orderings are worked out for only a few frameworks at most, so any other polymorph has no entropy of mixing, and its free energy is an upper bound.

The polymorphs in order of free energy at 300 K, with the space group (at a tolerance of its own, so it can differ from the other tables') and the volume in Å³/atom of the lowest state, and the energy in meV per atom above the products: static, and then the free energy at 100, 300, 600 and 900 K:
F3, P1, 26.33: +24.2; +24.1, +24.2, +28.2, +97.1 (orderings of one framework)
F2, P1, 26.41: +24.1; +24.4, +24.9, +29.3, +99.0 (orderings of one framework)
F1, P1, 26.02: +23.8; +24.4, +25.9, +32.1, +103.6 (orderings of one framework)
S121, P1, 26.09: +26.6; +26.5, +27.0, +31.8, +102.2
S377, P1, 27.09: +29.5; +28.6, +27.3, +29.3, +96.8 (its lowest state is S334; soft modes, so its free energy is rough)
S70, P1, 25.92: +24.9; +25.6, +27.6, +34.5, +107.0 (its lowest state is S69)
S82, P1, 26.43: +25.8; +26.2, +27.7, +33.9, +105.7
S469, P1, 27.21: +30.1; +29.0, +27.7, +29.4, +96.8 (its lowest state is S432; soft modes, so its free energy is rough)
S774, P1, 27.71: +32.1; +30.2, +27.8, +27.5, +92.8 (soft modes, so its free energy is rough)
S578, P1, 27.01: +31.0; +29.8, +28.3, +29.9, +97.1 (soft modes, so its free energy is rough)
S372, P1, 26.78: +29.7; +28.8, +28.3, +30.9, +98.2 (soft modes, so its free energy is rough)
S872, P1, 27.73: +32.6; +30.7, +28.4, +28.6, +94.4 (soft modes, so its free energy is rough)
S81, P1, 26.02: +25.5; +26.2, +28.4, +35.6, +108.4 (its lowest state is S79)
S735, P1, 27.55: +31.9; +30.3, +28.4, +29.4, +96.0 (soft modes, so its free energy is rough)
S83, P1, 26.04: +25.8; +26.6, +29.0, +36.5, +109.3 (vibrations borrowed from the most alike state)
S94, P1, 26.07: +26.0; +26.8, +29.1, +36.3, +109.1 (its lowest state is S88; vibrations borrowed from the most alike state)
S810, P1, 27.10: +32.3; +30.9, +29.1, +30.3, +97.1 (soft modes, so its free energy is rough)
S836, P1, 27.05: +32.4; +30.9, +29.2, +30.4, +97.2 (soft modes, so its free energy is rough)
S116, P1, 25.47: +26.5; +27.2, +29.3, +36.3, +109.0
S587, P21, 27.32: +31.1; +30.1, +29.3, +31.8, +100.0 (soft modes, so its free energy is rough)
S844, P1, 26.21: +32.5; +30.9, +29.3, +30.6, +97.5 (soft modes, so its free energy is rough)
S90, P1, 26.01: +26.0; +26.9, +29.4, +37.0, +110.0 (vibrations borrowed from the most alike state)
S125, P1, 26.06: +26.3; +27.1, +29.4, +36.6, +109.4 (its lowest state is S96; vibrations borrowed from the most alike state)
S1046, P1, 28.11: +33.3; +31.8, +30.3, +31.7, +98.7 (soft modes, so its free energy is rough)

Would DyZnBi2Cl11 split into other compounds? At each temperature in K, its lowest polymorph, that polymorph's free energy in meV per atom above the products', so that it splits where this is positive, and the reaction:
0 (static): S1, +23.9; DyZnBi2Cl11 → ZnCl2 + DyCl3 + 2 BiCl3
100: F3, +24.1; DyZnBi2Cl11 → ZnCl2 + DyCl3 + 2 BiCl3
200: F3, +24.1; DyZnBi2Cl11 → DyCl3 + 2 BiCl3 + ZnCl2
300: F3, +24.2; DyZnBi2Cl11 → DyCl3 + 2 BiCl3 + ZnCl2
450: F3, +26.1; DyZnBi2Cl11 → 2 BiCl3 + ZnCl2 + DyCl3
600: S774, +27.5; DyZnBi2Cl11 → 2 BiCl3 + ZnCl2 + DyCl3
750: S774, +58.5; DyZnBi2Cl11 → ZnCl2 + DyCl3 + 2 BiCl3 (gas)
900: S774, +92.8; DyZnBi2Cl11 → ZnCl2 + DyCl3 + 2 BiCl3 (gas)

In this potential, at 100, 200, 300, 450 and 600 K DyZnBi2Cl11 is unstable, and would split into BiCl3, DyCl3 and ZnCl2; at 750 and 900 K it is unstable, and would split into DyCl3, ZnCl2 and BiCl3 gas. The products are the lowest mixture of the competing phases at each temperature, as ordered harmonic solids or ideal gases at 1 bar. There are no liquids, so a temperature at which a gas appears is rough. They form no solid solutions, which flatters a hot crystal. Nothing here says how fast it would split. BiCl3 had over 1% of imaginary modes in a small supercell, which were counted as real, so the products' free energy is rough.

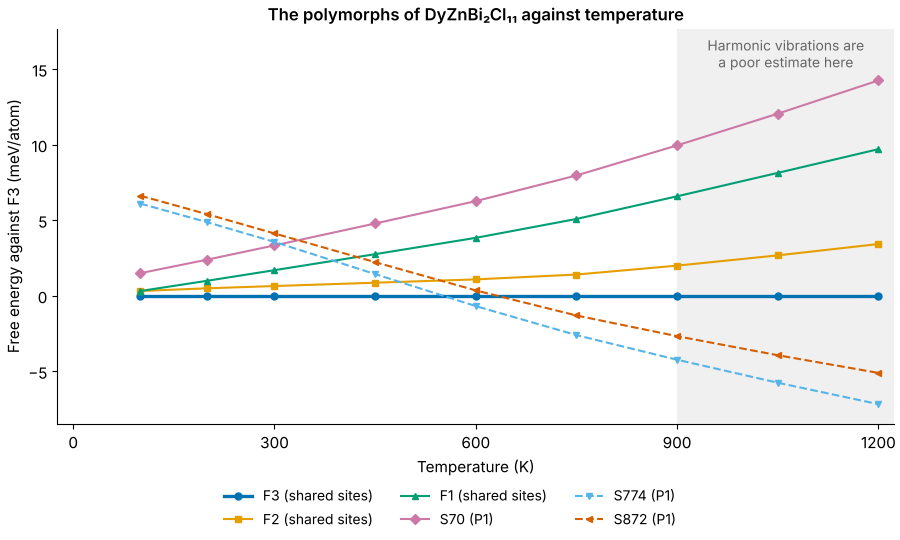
The free energies of the 6 polymorphs that come nearest to the lowest at some temperature up to 900 K, each with harmonic vibrations and any orderings of its own. The lowest is F3 from 100 to 450 K and S774 from 600 to 900 K. The next is F2 at 300 K, 0.6 meV/atom higher, and S872 at 900 K, 1.6 meV/atom higher. Dashed lines are rough: S774 and S872 owe much to soft modes, where the harmonic estimate is poor.

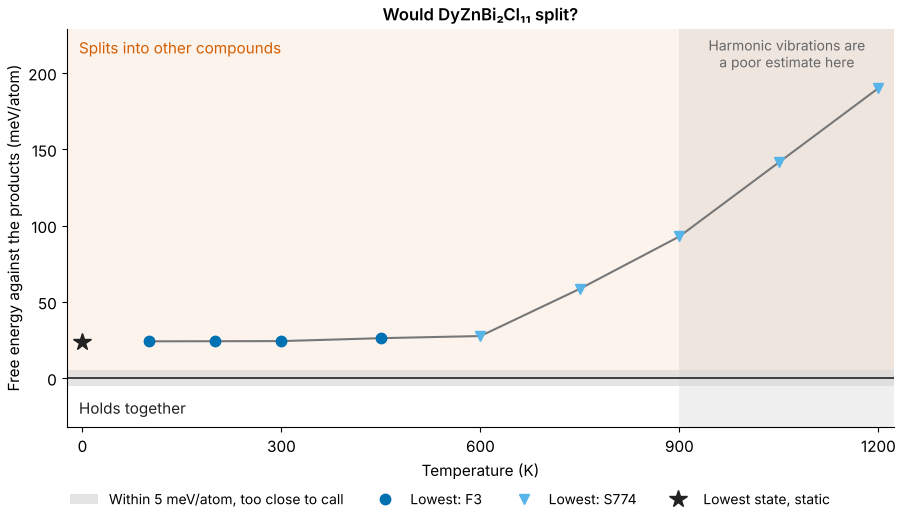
The free energy of the lowest polymorph against the lowest products at each temperature, in the learned potential with harmonic vibrations on both sides. It lies at +24.2 meV/atom at 300 K and +92.8 at 900 K. S774 owes much to soft modes, where the harmonic estimate is poor. The products are BiCl3, DyCl3 and ZnCl2 at 300 K, and DyCl3, ZnCl2 and BiCl3 gas at 900 K. By 1200 K they are DyCl3, BiCl3 gas and ZnCl2 gas. They form no solid solutions, and nothing is allowed to melt.
